# Inelastic neutron scattering: HgXe2F6, polymorph S2

The nominal charges in HgXe2F6 are Hg +2, Xe +2 and F -1.

The phonons here are calculated in the learned interatomic potential that was used for the structure search.

A neutron that creates a phonon loses that phonon's energy, so the scattering at each momentum transfer Q maps the spectrum. For one mode of angular frequency ω and eigenvector e, the strength is |Σ b·exp(−Q·U·Q/2)·(Q·e)/√m|²·(n + 1)·ħ/(2ω). Σ runs over the primitive cell's N atoms, b is the natural element's coherent scattering length in pymatgen's table, U the atom's mean square displacement, m its mass and n the mode's occupation. The dynamical matrix is taken at Q with the atoms' positions in its phases, so e already holds the phase factor through which the atoms interfere. S(Q, E) is the sum of the strengths in an energy bin, averaged over the directions of Q, and divided by N and by the bin's width. Modes under 0.1 THz are left out.

## Polymorph S2

The phonons are the learned potential's, from a supercell of 3564 atoms. In each of 40 shells of Q, 0.25 1/Å thick, 100 vectors were drawn at random. The table gives S(Q, E) in thousandths of fm² per meV and atom, averaged over ranges of Q in 1/Å. Empty rows are skipped. Below the optical modes the scattering comes from few of the vectors, and is the least sure. Warming fills the low modes, but its thermal factor also weakens every one-phonon line, so the warm spectrum can lie under the cold one at high energies.

| Energy (meV) | 20 K, Q 0 to 2 | 20 K, Q 2 to 4 | 20 K, Q 4 to 6 | 20 K, Q 6 to 8 | 20 K, Q 8 to 10 | 300 K, Q 2 to 10 |
| --- | --- | --- | --- | --- | --- | --- |
| 0.0 to 1.9 | 0.8 | 27.7 | 39.8 | 127.2 | 246.8 | 439.1 |
| 1.9 to 3.8 | 3.7 | 55.5 | 130.0 | 275.5 | 380.0 | 604.4 |
| 3.8 to 5.7 | 10.7 | 99.1 | 238.6 | 473.0 | 640.5 | 781.1 |
| 5.7 to 7.7 | 12.0 | 105.3 | 242.9 | 457.1 | 641.6 | 610.4 |
| 7.7 to 9.6 | 8.2 | 77.7 | 188.3 | 363.9 | 463.3 | 372.8 |
| 9.6 to 11.5 | 4.6 | 49.3 | 105.4 | 213.7 | 262.6 | 182.5 |
| 11.5 to 13.4 | 6.2 | 57.9 | 140.5 | 242.8 | 312.5 | 160.2 |
| 13.4 to 15.3 | 10.7 | 60.3 | 148.5 | 237.5 | 318.8 | 144.6 |
| 15.3 to 17.2 | 9.5 | 49.5 | 123.8 | 209.7 | 268.4 | 111.6 |
| 17.2 to 19.2 | 2.1 | 14.7 | 39.1 | 70.3 | 92.6 | 40.6 |
| 19.2 to 21.1 | 3.1 | 19.8 | 50.0 | 85.2 | 117.8 | 45.9 |
| 21.1 to 23.0 | 0.8 | 8.4 | 20.7 | 32.5 | 49.8 | 20.8 |
| 23.0 to 24.9 | 1.4 | 9.5 | 24.3 | 37.2 | 54.1 | 22.4 |
| 24.9 to 26.8 | 1.7 | 12.8 | 28.5 | 49.6 | 79.6 | 25.0 |
| 26.8 to 28.7 | 4.8 | 28.9 | 82.1 | 122.8 | 169.9 | 50.8 |
| 28.7 to 30.7 | 4.9 | 31.1 | 78.4 | 124.6 | 176.1 | 49.2 |
| 30.7 to 32.6 | 3.4 | 20.4 | 43.7 | 71.0 | 99.0 | 28.8 |
| 32.6 to 34.5 | 0.7 | 3.9 | 9.7 | 18.1 | 24.5 | 6.4 |
| 34.5 to 36.4 | 0.0 | 0.0 | 0.0 | 0.0 | 0.0 | 0.0 |
| 38.3 to 40.2 | 0.0 | 0.2 | 0.4 | 0.8 | 0.8 | 0.4 |
| 40.2 to 42.2 | 0.0 | 0.4 | 1.0 | 1.5 | 2.3 | 0.8 |
| 42.2 to 44.1 | 0.1 | 0.6 | 1.3 | 2.3 | 3.4 | 1.1 |
| 44.1 to 46.0 | 0.2 | 0.9 | 2.0 | 3.6 | 4.4 | 1.6 |
| 46.0 to 47.9 | 0.3 | 1.3 | 3.6 | 6.0 | 9.0 | 2.9 |
| 47.9 to 49.8 | 0.3 | 1.6 | 3.8 | 7.1 | 11.2 | 3.4 |
| 49.8 to 51.7 | 0.3 | 1.4 | 4.0 | 6.6 | 9.8 | 3.0 |
| 51.7 to 53.7 | 0.3 | 1.8 | 5.0 | 8.7 | 11.5 | 3.7 |
| 53.7 to 55.6 | 0.4 | 2.4 | 6.5 | 10.0 | 16.4 | 4.6 |
| 55.6 to 57.5 | 0.5 | 2.6 | 7.4 | 12.1 | 18.7 | 5.3 |
| 57.5 to 59.4 | 0.7 | 3.2 | 9.2 | 13.2 | 20.1 | 6.0 |
| 59.4 to 61.3 | 0.8 | 3.7 | 9.8 | 15.0 | 25.9 | 5.9 |
| 61.3 to 63.2 | 2.8 | 18.2 | 48.1 | 88.7 | 122.8 | 28.0 |
| 63.2 to 65.2 | 1.6 | 10.3 | 24.9 | 41.3 | 56.4 | 13.6 |
| 65.2 to 67.1 | 0.7 | 3.6 | 8.5 | 14.4 | 22.7 | 4.8 |
| 67.1 to 69.0 | 0.2 | 1.1 | 3.6 | 4.0 | 9.0 | 1.6 |
| 69.0 to 70.9 | 0.1 | 0.5 | 1.1 | 1.4 | 3.8 | 0.7 |
| 70.9 to 72.8 | 0.0 | 0.1 | 0.4 | 0.3 | 0.4 | 0.1 |
| 72.8 to 74.7 | 0.0 | 0.0 | 0.0 | 0.0 | 0.2 | 0.0 |
| 74.7 to 76.6 | 0.0 | 0.0 | 0.0 | 0.0 | 0.0 | 0.0 |

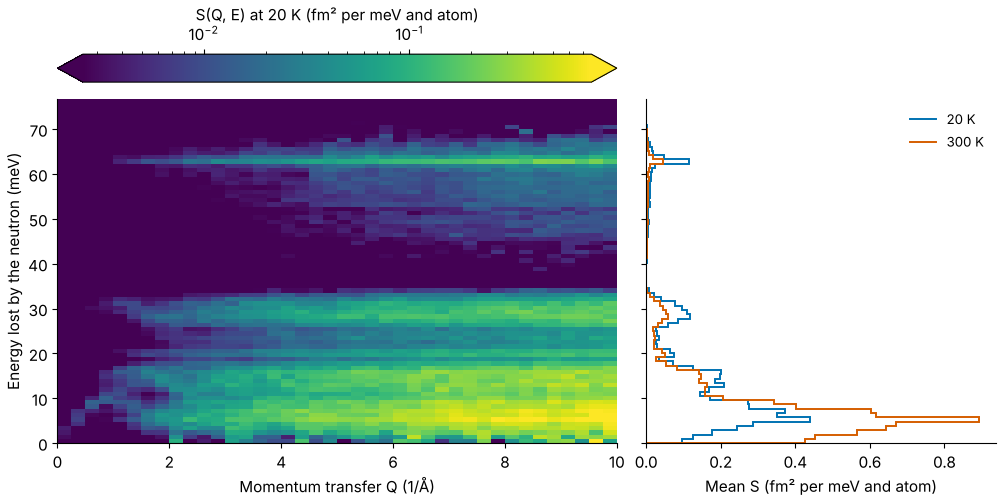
The coherent one-phonon scattering by a powder of S2 at 20 K (left, on a logarithmic scale), and its mean over Q from 2 to 10 1/Å at two temperatures (right). The speckle comes from sampling 100 vectors in each shell of Q.

These are the peaks of the mean spectrum at 20 K. A peak is a bin, 0.96 meV wide, that stands over three combined standard errors above the dip between it and any higher one. The search starts after the first bin that lies wholly above 0.1 THz, and at most the ten highest are listed.

| Energy (meV) | THz | S (fm² per meV and atom) | Standard error of S over ten batches of directions |
| --- | --- | --- | --- |
| 5.3 | 1.27 | 0.4384 | ±0.0107 |
| 12.9 | 3.13 | 0.2077 | ±0.0053 |
| 19.6 | 4.75 | 0.0732 | ±0.0016 |
| 23.5 | 5.68 | 0.0336 | ±0.0009 |
| 28.3 | 6.83 | 0.1174 | ±0.0026 |
| 49.3 | 11.93 | 0.0066 | ±0.0003 |
| 62.8 | 15.17 | 0.1158 | ±0.0037 |

## Limits

As a test, six supercells were drawn from the harmonic phonons' own distribution of displacements, with zero-point motion. This is the rms force that the harmonic constants miss in them, as a share of the whole, at the first of 100, 300 and 600 K where it passes 40%. The test's supercell is smaller than the phonons', and has harmonic constants of its own. A large share need not shift an element's mean frequency much.

| T (K) | All atoms of S2 | F | Xe | Hg |
| --- | --- | --- | --- | --- |
| 300 | 35% | 37% | 22% | 47% |
| 600 | 49% | 53% | 34% | 56% |

The bars cover the sampling alone. Incoherent scattering, absorption, scattering by several phonons and the modes' widths are left out, as is which Q and E an instrument can reach. With the force constants interpolated between the supercell's own wave vectors, S2 has imaginary modes down to 0.29i THz, which are left out of any sum that meets them. At q = (0, −1/13, −3/13) in the conventional cell's reciprocal axes, interpolation gives 0.25i THz, and a supercell that holds that wave vector gives 0.27 THz. So that mode is an artefact of the interpolation. In S2 49% of the rms force at 600 K isn't harmonic, so its values at that temperature and above are rough. For Hg in S2 47% of the rms force isn't harmonic at 300 K, so that element's motion is rough from there. No separate long-range electric term is added to the phonons, so the splitting of longitudinal from transverse optical modes is missing at Γ and rough near it. Neutrons are strongly absorbed by natural Hg, and that absorption is left out.
